# The orderings of SmMgScInF11 on framework F3

The nominal charges in SmMgScInF11 are Sm +3, Mg +2, Sc +3, In +3 and F -1. This lists ways in which its elements can be arranged on one framework, each relaxed, atoms and cell together. These energies come from a learned interatomic potential, not from DFT, and are for static structures at zero pressure.

Framework F3 was taken from state S62. In its cell of 60 atoms, Sc and In share sites, which gives 70 arrangements. With the shared sites taken as alike it has space group Pc, and 4 symmetry operations map the cell on itself. Symmetry leaves 20 distinct ones, and all were relaxed.

The mean cell, in Å and degrees: a 9.338, b 9.337, c 11.429, α 71.4, β 78.4, γ 111.3
Its other atoms, in fractional coordinates:
Sm 0.573 0.296 0.665
Sm 0.789 0.011 0.665
Sm 0.073 0.796 0.665
Sm 0.289 0.511 0.665
Mg 0.503 0.021 0.506
Mg 0.223 0.241 0.506
Mg 0.003 0.521 0.506
Mg 0.723 0.741 0.506
F 0.208 0.417 0.150
F 0.682 0.391 0.151
F 0.864 0.243 0.271
F 0.736 0.615 0.271
F 0.990 0.513 0.344
F 0.637 0.275 0.444
F 0.892 0.916 0.344
F 0.031 0.170 0.444
F 0.682 0.342 0.811
F 0.597 0.757 0.811
F 0.776 0.037 0.858
F 0.355 0.115 0.858
F 0.359 0.315 0.607
F 0.541 0.539 0.672
F 0.828 0.284 0.607
F 0.539 0.037 0.672
F 0.664 0.926 0.524
F 0.799 0.562 0.524
F 0.009 0.620 0.084
F 0.482 0.416 0.983
F 0.046 0.156 0.085
F 0.350 0.784 0.983
F 0.708 0.917 0.150
F 0.182 0.891 0.150
F 0.364 0.742 0.272
F 0.236 0.115 0.272
F 0.491 0.013 0.344
F 0.136 0.775 0.444
F 0.392 0.416 0.344
F 0.532 0.670 0.444
F 0.182 0.841 0.811
F 0.098 0.257 0.811
F 0.276 0.537 0.858
F 0.855 0.616 0.858
F 0.859 0.815 0.607
F 0.041 0.039 0.672
F 0.328 0.784 0.607
F 0.039 0.537 0.672
F 0.164 0.426 0.524
F 0.300 0.062 0.524
F 0.510 0.119 0.084
F 0.983 0.917 0.983
F 0.546 0.656 0.084
F 0.851 0.285 0.983
The shared sites:
1 0.181 0.872 0.978
2 0.900 0.091 0.978
3 0.825 0.448 0.258
4 0.043 0.166 0.258
5 0.681 0.372 0.978
6 0.400 0.591 0.978
7 0.325 0.948 0.258
8 0.544 0.666 0.258

Each line gives the elements on the shared sites in that order, the space group before relaxing if it isn't P1, the number of arrangements that symmetry makes the same as this one, the relaxed volume in Å³/atom, and the energy in meV per atom above the lowest state of SmMgScInF11 that the search found. 

In In Sc Sc In In Sc Sc, Pc, ×1, 13.66, +5.6
In In In Sc Sc Sc Sc In, ×4, 13.68, +4.4
Sc In Sc In Sc In Sc In, ×2, 13.68, +4.3
In In Sc In In Sc Sc Sc, ×4, 13.67, +4.9
Sc In Sc In Sc Sc In In, ×4, 13.68, +3.9
Sc In Sc In Sc In In Sc, ×4, 13.68, +4.3
In Sc Sc In Sc In Sc In, ×4, 13.68, +4.3
Sc Sc In In Sc Sc In In, Pc, ×1, 13.69, +3.4
In In In In Sc Sc Sc Sc, ×4, 13.68, +4.4
In Sc Sc In Sc Sc In In, ×4, 13.67, +3.8
In In Sc Sc In Sc Sc In, ×4, 13.67, +4.9
In Sc In In Sc Sc Sc In, ×4, 13.68, +3.8
In In Sc In Sc Sc In Sc, ×4, 13.68, +4.4
Sc In In In Sc In Sc Sc, ×4, 13.68, +4.3
In In Sc In Sc In Sc Sc, ×4, 13.67, +4.9
In In Sc Sc Sc Sc In In, ×4, 13.68, +4.4
In In Sc Sc Sc In Sc In, ×4, 13.67, +4.9
In In Sc In Sc Sc Sc In, ×4, 13.68, +4.3
Sc In In In Sc Sc Sc In, ×4, 13.68, +3.9
In Sc Sc In In Sc Sc In, ×2, 13.68, +4.1

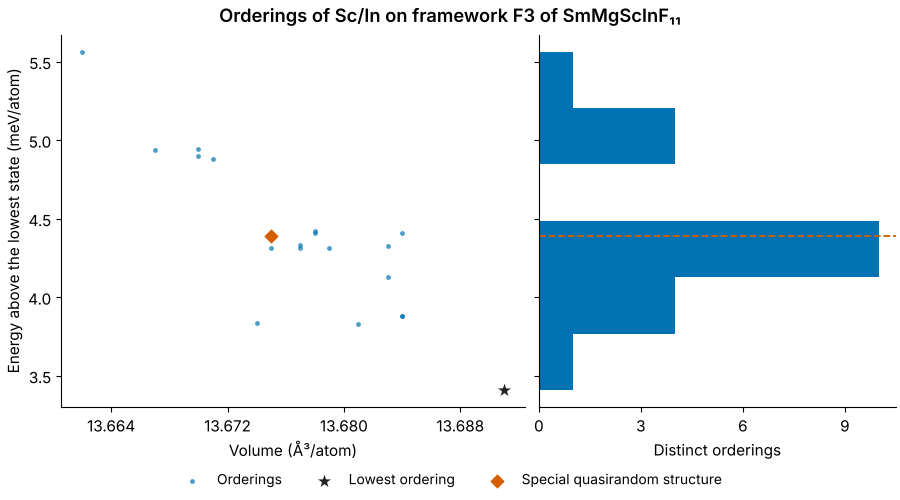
The 20 distinct orderings of Sc/In in the 60-atom cell of framework F3 lie from +3.4 to +5.6 meV/atom once relaxed. The special quasirandom structure lies at +4.4. The mean over all arrangements is +4.4.
